# Inelastic neutron scattering: DyZnBi2Cl11, polymorph F2

The nominal charges in DyZnBi2Cl11 are Dy +3, Zn +2, Bi +3 and Cl -1.

The phonons here are calculated in the learned interatomic potential that was used for the structure search.

A neutron that creates a phonon loses that phonon's energy, so the scattering at each momentum transfer Q maps the spectrum. For one mode of angular frequency ω and eigenvector e, the strength is |Σ b·exp(−Q·U·Q/2)·(Q·e)/√m|²·(n + 1)·ħ/(2ω). Σ runs over the primitive cell's N atoms, b is the natural element's coherent scattering length in pymatgen's table, U the atom's mean square displacement, m its mass and n the mode's occupation. The dynamical matrix is taken at Q with the atoms' positions in its phases, so e already holds the phase factor through which the atoms interfere. S(Q, E) is the sum of the strengths in an energy bin, averaged over the directions of Q, and divided by N and by the bin's width. Modes under 0.1 THz are left out.

Polymorph F2 is an ensemble of orderings. This covers ordering F2-176 (P1, 60 atoms) and ordering F2-32 (P1, 60 atoms), which stand for 52% and 46% of its weight at 300 K, each for itself and for any uncalculated orderings that are assigned to it. The structure F2-1 wasn't calculated here. Its share is assigned to F2-32, which has nearly the same energy and volume in DFT.

## Ordering F2-176

The phonons are the learned potential's, from a supercell of 300 atoms. In each of 40 shells of Q, 0.25 1/Å thick, 100 vectors were drawn at random. The table gives S(Q, E) in thousandths of fm² per meV and atom, averaged over ranges of Q in 1/Å. Empty rows are skipped. Below the optical modes the scattering comes from few of the vectors, and is the least sure. Warming fills the low modes, but its thermal factor also weakens every one-phonon line, so the warm spectrum can lie under the cold one at high energies.

| Energy (meV) | 20 K, Q 0 to 2 | 20 K, Q 2 to 4 | 20 K, Q 4 to 6 | 20 K, Q 6 to 8 | 20 K, Q 8 to 10 | 300 K, Q 2 to 10 |
| --- | --- | --- | --- | --- | --- | --- |
| 0.0 to 1.1 | 9.5 | 59.8 | 160.7 | 182.1 | 554.8 | 1093.6 |
| 1.1 to 2.1 | 12.9 | 174.3 | 329.4 | 593.6 | 745.6 | 1600.3 |
| 2.1 to 3.2 | 14.7 | 187.7 | 379.6 | 693.4 | 1022.4 | 1558.9 |
| 3.2 to 4.2 | 12.2 | 192.9 | 445.9 | 785.0 | 1137.3 | 1559.1 |
| 4.2 to 5.3 | 12.5 | 173.7 | 400.0 | 723.6 | 1032.5 | 1212.1 |
| 5.3 to 6.3 | 11.2 | 126.6 | 296.5 | 553.6 | 769.2 | 705.1 |
| 6.3 to 7.4 | 12.2 | 145.6 | 372.1 | 656.1 | 914.6 | 825.5 |
| 7.4 to 8.5 | 10.6 | 107.1 | 278.8 | 477.0 | 665.9 | 474.1 |
| 8.5 to 9.5 | 9.7 | 101.9 | 249.6 | 443.2 | 634.8 | 403.3 |
| 9.5 to 10.6 | 7.5 | 77.4 | 212.5 | 371.6 | 530.9 | 365.9 |
| 10.6 to 11.6 | 8.1 | 81.6 | 211.2 | 367.1 | 550.3 | 337.2 |
| 11.6 to 12.7 | 9.4 | 90.7 | 226.4 | 395.9 | 597.9 | 308.5 |
| 12.7 to 13.8 | 16.5 | 136.8 | 342.5 | 580.4 | 878.4 | 452.9 |
| 13.8 to 14.8 | 15.5 | 126.3 | 329.9 | 579.0 | 841.5 | 436.4 |
| 14.8 to 15.9 | 10.1 | 75.5 | 194.0 | 343.9 | 487.7 | 247.8 |
| 15.9 to 16.9 | 12.2 | 95.2 | 247.8 | 427.2 | 616.9 | 304.6 |
| 16.9 to 18.0 | 11.5 | 90.5 | 235.0 | 408.9 | 566.3 | 291.6 |
| 18.0 to 19.0 | 8.8 | 63.9 | 167.9 | 278.8 | 403.4 | 187.0 |
| 19.0 to 20.1 | 9.2 | 62.7 | 160.5 | 280.3 | 402.2 | 191.7 |
| 20.1 to 21.2 | 9.5 | 58.0 | 137.5 | 260.5 | 371.9 | 167.4 |
| 21.2 to 22.2 | 8.9 | 53.5 | 126.8 | 232.9 | 333.7 | 149.0 |
| 22.2 to 23.3 | 8.0 | 50.8 | 135.4 | 230.6 | 349.5 | 151.6 |
| 23.3 to 24.3 | 8.4 | 48.1 | 127.1 | 230.8 | 339.3 | 143.2 |
| 24.3 to 25.4 | 8.8 | 49.4 | 129.4 | 239.7 | 340.4 | 144.8 |
| 25.4 to 26.4 | 6.0 | 32.1 | 75.7 | 152.4 | 209.8 | 87.9 |
| 26.4 to 27.5 | 6.6 | 34.6 | 87.4 | 159.8 | 234.5 | 93.7 |
| 27.5 to 28.6 | 5.5 | 32.1 | 85.5 | 149.1 | 215.4 | 70.9 |
| 28.6 to 29.6 | 6.5 | 37.2 | 93.0 | 168.0 | 257.3 | 77.2 |
| 29.6 to 30.7 | 9.2 | 49.3 | 127.0 | 226.6 | 336.1 | 115.8 |
| 30.7 to 31.7 | 9.5 | 46.9 | 124.7 | 225.8 | 337.6 | 98.6 |
| 31.7 to 32.8 | 8.5 | 44.7 | 110.6 | 195.1 | 294.2 | 95.7 |
| 32.8 to 33.8 | 4.1 | 23.3 | 62.4 | 106.2 | 164.8 | 50.3 |
| 33.8 to 34.9 | 4.1 | 22.9 | 58.5 | 100.5 | 148.8 | 46.9 |
| 34.9 to 36.0 | 6.7 | 33.1 | 87.6 | 156.0 | 231.8 | 65.8 |
| 36.0 to 37.0 | 4.3 | 22.0 | 61.5 | 103.1 | 151.0 | 36.2 |
| 37.0 to 38.1 | 2.5 | 13.0 | 35.0 | 63.3 | 86.3 | 19.0 |
| 38.1 to 39.1 | 0.5 | 2.2 | 5.8 | 10.6 | 15.1 | 3.1 |
| 39.1 to 40.2 | 1.6 | 5.7 | 17.5 | 33.9 | 42.5 | 7.4 |
| 40.2 to 41.3 | 0.8 | 3.4 | 7.6 | 12.7 | 16.0 | 3.1 |

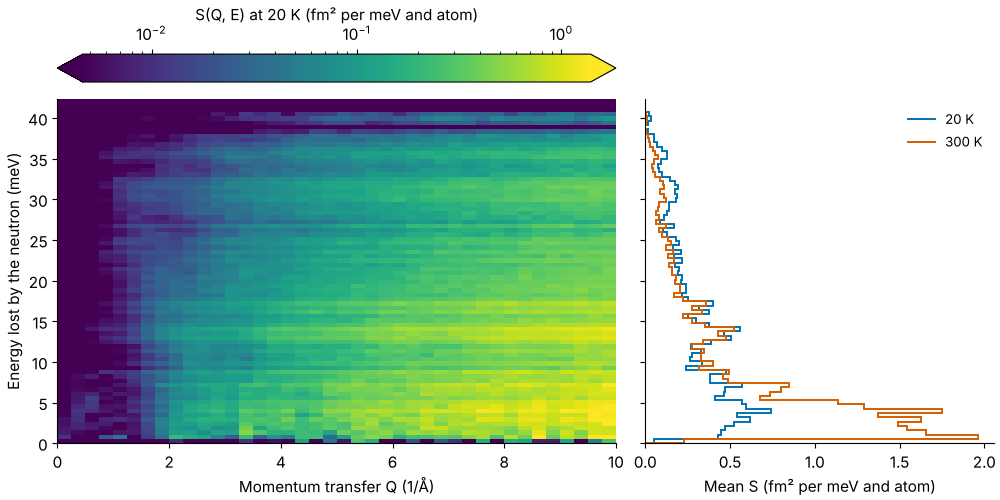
The coherent one-phonon scattering by a powder of ordering F2-176 at 20 K (left, on a logarithmic scale), and its mean over Q from 2 to 10 1/Å at two temperatures (right). The speckle comes from sampling 100 vectors in each shell of Q.

These are the peaks of the mean spectrum at 20 K. A peak is a bin, 0.53 meV wide, that stands over three combined standard errors above the dip between it and any higher one. The search starts after the first bin that lies wholly above 0.1 THz, and at most the ten highest are listed.

| Energy (meV) | THz | S (fm² per meV and atom) | Standard error of S over ten batches of directions |
| --- | --- | --- | --- |
| 4.0 | 0.96 | 0.7394 | ±0.0118 |
| 7.1 | 1.73 | 0.5717 | ±0.0090 |
| 8.7 | 2.11 | 0.4744 | ±0.0086 |
| 9.8 | 2.37 | 0.3352 | ±0.0069 |
| 11.4 | 2.75 | 0.3270 | ±0.0072 |
| 13.0 | 3.13 | 0.5067 | ±0.0078 |
| 14.0 | 3.39 | 0.5598 | ±0.0082 |
| 16.1 | 3.90 | 0.3745 | ±0.0044 |
| 17.2 | 4.16 | 0.3969 | ±0.0057 |
| 19.3 | 4.67 | 0.2409 | ±0.0029 |

## Ordering F2-32

The phonons are the learned potential's, from a supercell of 300 atoms. In each of 40 shells of Q, 0.25 1/Å thick, 100 vectors were drawn at random. The table gives S(Q, E) in thousandths of fm² per meV and atom, averaged over ranges of Q in 1/Å. Empty rows are skipped. Below the optical modes the scattering comes from few of the vectors, and is the least sure. Warming fills the low modes, but its thermal factor also weakens every one-phonon line, so the warm spectrum can lie under the cold one at high energies.

| Energy (meV) | 20 K, Q 0 to 2 | 20 K, Q 2 to 4 | 20 K, Q 4 to 6 | 20 K, Q 6 to 8 | 20 K, Q 8 to 10 | 300 K, Q 2 to 10 |
| --- | --- | --- | --- | --- | --- | --- |
| 0.0 to 1.1 | 7.5 | 92.5 | 139.3 | 434.1 | 631.3 | 1597.5 |
| 1.1 to 2.1 | 10.0 | 142.1 | 253.7 | 498.8 | 646.1 | 1413.6 |
| 2.1 to 3.2 | 13.6 | 169.6 | 391.7 | 705.8 | 999.3 | 1592.1 |
| 3.2 to 4.2 | 14.0 | 202.1 | 451.1 | 806.5 | 1200.8 | 1561.3 |
| 4.2 to 5.3 | 12.8 | 189.1 | 415.1 | 777.4 | 1039.4 | 1259.8 |
| 5.3 to 6.3 | 11.9 | 131.2 | 311.3 | 573.5 | 812.6 | 759.4 |
| 6.3 to 7.4 | 11.6 | 139.9 | 340.2 | 618.1 | 870.5 | 773.6 |
| 7.4 to 8.4 | 9.7 | 103.3 | 275.3 | 462.7 | 642.4 | 482.6 |
| 8.4 to 9.5 | 10.4 | 106.4 | 280.4 | 484.2 | 684.7 | 432.9 |
| 9.5 to 10.6 | 7.9 | 83.5 | 223.5 | 366.5 | 559.6 | 369.0 |
| 10.6 to 11.6 | 7.8 | 78.3 | 199.6 | 345.4 | 497.1 | 303.3 |
| 11.6 to 12.7 | 13.1 | 119.7 | 298.3 | 530.0 | 802.0 | 419.0 |
| 12.7 to 13.7 | 14.1 | 115.6 | 298.8 | 500.9 | 745.2 | 379.2 |
| 13.7 to 14.8 | 15.3 | 124.1 | 307.4 | 550.0 | 830.7 | 406.9 |
| 14.8 to 15.8 | 13.6 | 98.4 | 264.5 | 461.7 | 664.2 | 337.1 |
| 15.8 to 16.9 | 11.4 | 92.1 | 232.3 | 403.7 | 587.5 | 275.6 |
| 16.9 to 17.9 | 11.6 | 87.5 | 227.7 | 391.6 | 547.1 | 269.0 |
| 17.9 to 19.0 | 8.8 | 61.9 | 153.3 | 261.7 | 378.3 | 168.8 |
| 19.0 to 20.0 | 9.3 | 67.9 | 181.1 | 314.8 | 440.4 | 204.2 |
| 20.0 to 21.1 | 9.0 | 53.1 | 132.3 | 242.8 | 346.4 | 151.5 |
| 21.1 to 22.2 | 9.0 | 53.0 | 129.9 | 236.8 | 338.0 | 147.5 |
| 22.2 to 23.2 | 8.6 | 54.1 | 133.3 | 237.2 | 332.9 | 147.3 |
| 23.2 to 24.3 | 6.8 | 39.6 | 108.9 | 186.8 | 274.2 | 119.2 |
| 24.3 to 25.3 | 6.2 | 35.3 | 88.4 | 170.2 | 248.6 | 103.3 |
| 25.3 to 26.4 | 7.0 | 38.1 | 91.0 | 183.5 | 254.4 | 106.3 |
| 26.4 to 27.4 | 6.9 | 36.2 | 93.2 | 166.7 | 245.8 | 99.6 |
| 27.4 to 28.5 | 4.7 | 26.4 | 72.0 | 121.1 | 178.8 | 62.3 |
| 28.5 to 29.5 | 5.4 | 32.4 | 79.2 | 144.3 | 225.0 | 61.1 |
| 29.5 to 30.6 | 8.7 | 48.0 | 125.4 | 221.7 | 330.1 | 112.8 |
| 30.6 to 31.7 | 9.6 | 47.6 | 125.5 | 226.9 | 337.8 | 101.5 |
| 31.7 to 32.7 | 7.7 | 40.6 | 103.7 | 184.4 | 273.3 | 84.5 |
| 32.7 to 33.8 | 5.4 | 30.7 | 77.3 | 135.6 | 208.4 | 63.1 |
| 33.8 to 34.8 | 4.6 | 23.9 | 59.9 | 105.6 | 156.0 | 48.7 |
| 34.8 to 35.9 | 6.9 | 35.0 | 93.4 | 167.5 | 249.7 | 70.9 |
| 35.9 to 36.9 | 5.3 | 26.4 | 73.3 | 123.0 | 182.1 | 44.0 |
| 36.9 to 38.0 | 2.7 | 13.4 | 38.3 | 69.9 | 93.7 | 21.7 |
| 38.0 to 39.0 | 0.9 | 4.0 | 10.7 | 18.8 | 29.0 | 6.2 |
| 39.0 to 40.1 | 1.5 | 5.7 | 17.5 | 33.3 | 43.0 | 7.9 |
| 40.1 to 41.2 | 0.8 | 3.5 | 7.7 | 13.2 | 16.3 | 3.3 |

These are the peaks of the mean spectrum at 20 K. A peak is a bin, 0.53 meV wide, that stands over three combined standard errors above the dip between it and any higher one. The search starts after the first bin that lies wholly above 0.1 THz, and at most the ten highest are listed.

| Energy (meV) | THz | S (fm² per meV and atom) | Standard error of S over ten batches of directions |
| --- | --- | --- | --- |
| 3.4 | 0.83 | 0.7174 | ±0.0150 |
| 5.0 | 1.21 | 0.6414 | ±0.0137 |
| 7.1 | 1.72 | 0.5735 | ±0.0109 |
| 9.2 | 2.23 | 0.3891 | ±0.0083 |
| 12.4 | 3.00 | 0.5352 | ±0.0067 |
| 14.0 | 3.38 | 0.4909 | ±0.0059 |
| 17.1 | 4.15 | 0.3569 | ±0.0034 |
| 19.3 | 4.66 | 0.2546 | ±0.0042 |
| 21.4 | 5.17 | 0.2301 | ±0.0050 |
| 30.3 | 7.34 | 0.2182 | ±0.0028 |

## Limits

As a test, six supercells were drawn from the harmonic phonons' own distribution of displacements, with zero-point motion. This is the rms force that the harmonic constants miss in them, as a share of the whole, at the first of 100, 300 and 600 K where it passes 40%. A large share need not shift an element's mean frequency much.

| T (K) | All atoms of ordering F2-176 | Cl | Bi | Dy | Zn |
| --- | --- | --- | --- | --- | --- |
| 600 | 47% | 47% | 52% | 42% | 40% |

| T (K) | All atoms of ordering F2-32 | Cl | Bi | Dy | Zn |
| --- | --- | --- | --- | --- | --- |
| 600 | 44% | 43% | 46% | 45% | 42% |

The bars cover the sampling alone. Incoherent scattering, absorption, scattering by several phonons and the modes' widths are left out, as is which Q and E an instrument can reach. For these phonons DFT's structure of ordering F2-176 was relaxed afresh in the learned potential, which changed it by 0.6% in volume and up to 0.39 Å in an atom's place. The phonons are those of the result, which can differ from the search's structure too. With the force constants interpolated between the supercell's own wave vectors, ordering F2-176 has imaginary modes down to 0.53i THz, which are left out of any sum that meets them. They may be artefacts of that interpolation. False softness tends to overstate the atoms' thermal motion, and makes other values that hang on the lowest modes less sure. For these phonons DFT's structure of ordering F2-32 was relaxed afresh in the learned potential, which changed it by 0.8% in volume and up to 0.39 Å in an atom's place. The phonons are those of the result, which can differ from the search's structure too. With the force constants interpolated between the supercell's own wave vectors, ordering F2-32 has imaginary modes down to 0.48i THz, which are left out of any sum that meets them. They may be artefacts of that interpolation. False softness tends to overstate the atoms' thermal motion, and makes other values that hang on the lowest modes less sure. In ordering F2-176 47% of the rms force at 600 K isn't harmonic, so its values at that temperature and above are rough. In ordering F2-32 44% of the rms force at 600 K isn't harmonic, so its values at that temperature and above are rough. No separate long-range electric term is added to the phonons, so the splitting of longitudinal from transverse optical modes is missing at Γ and rough near it. Neutrons are strongly absorbed by natural Dy, and that absorption is left out.
